# Powder patterns and thermal motion: GeRh8Au3, polymorph F2-3

DFT here is VASP in r²SCAN+rVV10.

GeRh8Au3 is treated as an alloy, with no charges.

The phonons here are calculated in the learned interatomic potential that was used for the structure search.

A powder pattern is how a laboratory would recognise the phase. The lines' places follow from the cell by Bragg's law, λ = 2d sin θ, and their strengths from the structure factor F = Σ f·exp(−2π² g·U·g)·exp(2πi g·r), summed over the atoms. Here g is the reciprocal vector of length 1/d, r an atom's place, U its tensor of mean square displacements, and f its scattering strength. For X-rays f starts at the atomic number and falls with sin θ/λ, and for neutrons it's a fixed length, which doesn't grow with the atomic number. Both come from standard tables for neutral, natural atoms. The wavelength is set to λ = 1.5406 Å (copper Kα₁) throughout.

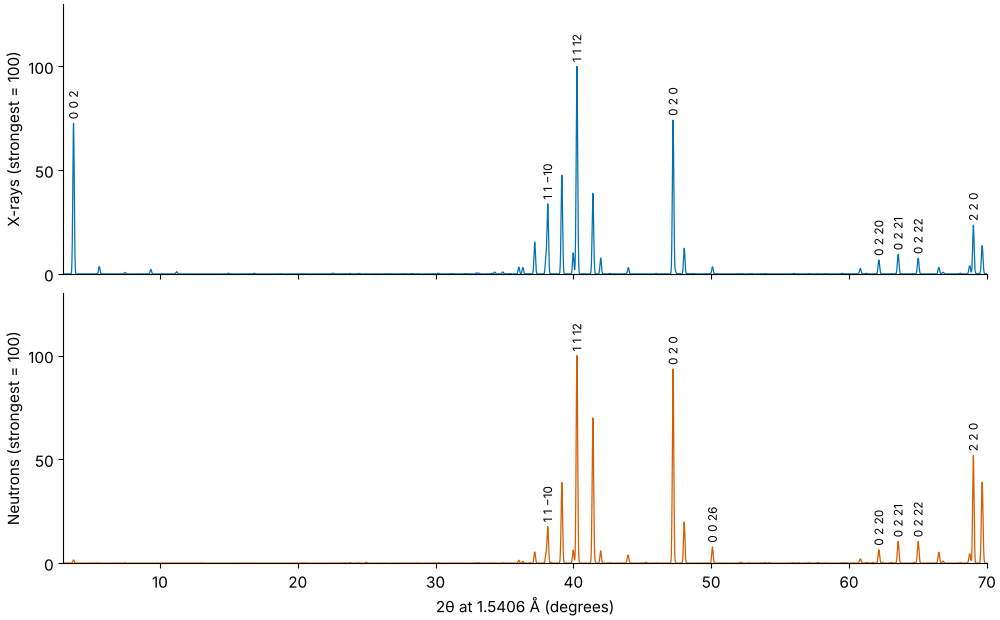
The calculated powder pattern of F2-3, for X-rays (top) and neutrons (bottom). Lines are given a full width of 0.12°, and some strong peaks are labelled, in the conventional cell of F2-3, by the reflection that adds the most at their top.

## Polymorph F2-3

DFT's static cell, in Pm, has a = 3.845, b = 3.846 and c = 47.308 Å, with α = 90.0°, β = 90.1° and γ = 90.0°. No thermal expansion could be calculated for it, so that cell is used, and a warm sample's lines would shift.

Its harmonic phonons in the learned potential aren't all real as interpolated, so no thermal factors are applied, and the lines at high angles are too strong.

### The strongest X-ray line, worked through

For 0 0 2, d = 23.6539 Å, so 2θ = 3.73° and sin θ/λ = 0.0211 per Å. Each element's sum is over its atoms in the calculated cell of 48, and holds their phases.

| Element | f (electrons) | Sum, real part | Imaginary part |
| --- | --- | --- | --- |
| Ge | 31.85 | −1.692 | −2.477 |
| Rh | 44.83 | −3.639 | −3.500 |
| Au | 78.77 | 4.500 | 4.736 |

Adding f times each sum gives |F| = 194.3 electrons. The line's strength is |F|² times the number of equivalent reflections, 2, times the Lorentz and polarisation factor (1 + cos²2θ)/(sin²θ·cos θ) = 1882.9. Neutrons have the same form without the factor 1 + cos²2θ.

### Lines

From 2θ = 3.1° to 70°, 51 distinct reflections reach 1% of the strongest for X-rays or for neutrons. Reflections that overlap are listed apart.

| h k l | d (Å) | 2θ (°) | Equivalents | X-ray F (electrons) | X-ray strength (strongest = 100) | Neutron F (fm) | Neutron strength (strongest = 100) |
| --- | --- | --- | --- | --- | --- | --- | --- |
| 0 0 2 | 23.6539 | 3.73 | 2 | 194.3 | 100.0 | 4.8 | 2.8 |
| 0 0 3 | 15.7693 | 5.60 | 2 | 64.7 | 4.9 | 1.9 | 0.2 |
| 0 0 4 | 11.8269 | 7.47 | 2 | 39.3 | 1.0 | 3.6 | 0.4 |
| 0 0 5 | 9.4616 | 9.34 | 2 | 84.4 | 3.0 | 1.1 | 0.0 |
| 0 0 6 | 7.8846 | 11.21 | 2 | 71.7 | 1.5 | 2.0 | 0.1 |
| 0 0 19 | 2.4899 | 36.04 | 2 | 419.4 | 4.5 | 42.3 | 2.5 |
| 1 1 −8 | 2.4713 | 36.32 | 4 | 224.8 | 2.5 | 18.3 | 0.9 |
| 1 1 8 | 2.4698 | 36.35 | 4 | 189.8 | 1.8 | 14.9 | 0.6 |
| 1 1 −9 | 2.4160 | 37.19 | 4 | 495.8 | 11.7 | 45.9 | 5.5 |
| 1 1 9 | 2.4144 | 37.21 | 4 | 460.1 | 10.1 | 41.3 | 4.5 |
| 0 0 20 | 2.3654 | 38.01 | 2 | 679.5 | 10.5 | 76.1 | 7.3 |
| 1 1 −10 | 2.3583 | 38.13 | 4 | 740.4 | 24.8 | 82.8 | 17.2 |
| 1 1 10 | 2.3567 | 38.16 | 4 | 714.7 | 23.0 | 78.4 | 15.5 |
| 1 1 −11 | 2.2992 | 39.15 | 4 | 899.0 | 34.4 | 124.4 | 37.1 |
| 1 1 11 | 2.2975 | 39.18 | 4 | 891.6 | 33.8 | 122.4 | 35.9 |
| 0 0 21 | 2.2528 | 39.99 | 2 | 827.6 | 13.9 | 98.3 | 11.1 |
| 1 1 −12 | 2.2392 | 40.24 | 4 | 1305.6 | 68.3 | 197.5 | 89.0 |
| 1 1 12 | 2.2375 | 40.27 | 4 | 1379.8 | 76.2 | 209.4 | 100.0 |
| 1 1 −13 | 2.1791 | 41.40 | 4 | 895.9 | 30.2 | 179.4 | 69.9 |
| 1 1 13 | 2.1774 | 41.44 | 4 | 836.4 | 26.3 | 170.7 | 63.1 |
| 0 0 22 | 2.1504 | 41.98 | 2 | 760.2 | 10.5 | 100.7 | 10.7 |
| 1 1 −15 | 2.0603 | 43.91 | 4 | 69.1 | 0.2 | 28.9 | 1.6 |
| 1 1 15 | 2.0586 | 43.95 | 4 | 67.7 | 0.2 | 27.8 | 1.5 |
| 0 0 23 | 2.0569 | 43.99 | 2 | 497.5 | 4.1 | 72.3 | 5.1 |
| 0 2 0 | 1.9228 | 47.23 | 2 | 1890.0 | 49.9 | 312.4 | 84.2 |
| 2 0 0 | 1.9227 | 47.24 | 2 | 1887.9 | 49.8 | 312.1 | 84.0 |
| 0 2 1 | 1.9212 | 47.27 | 4 | 243.2 | 1.7 | 7.3 | 0.1 |
| 2 0 1 | 1.9211 | 47.28 | 2 | 287.5 | 1.2 | 15.5 | 0.2 |
| 0 0 25 | 1.8923 | 48.04 | 2 | 1124.1 | 17.0 | 206.2 | 35.6 |
| 0 0 26 | 1.8195 | 50.09 | 2 | 624.7 | 4.8 | 134.6 | 14.2 |
| 2 0 −19 | 1.5225 | 60.79 | 2 | 388.4 | 1.2 | 46.0 | 1.2 |
| 0 2 19 | 1.5217 | 60.82 | 4 | 356.2 | 2.0 | 41.8 | 2.0 |
| 2 0 −20 | 1.4927 | 62.13 | 2 | 603.4 | 2.7 | 79.0 | 3.5 |
| 0 2 20 | 1.4919 | 62.17 | 4 | 582.1 | 5.1 | 75.7 | 6.4 |
| 2 0 20 | 1.4913 | 62.20 | 2 | 564.4 | 2.4 | 73.0 | 3.0 |
| 2 0 −21 | 1.4632 | 63.53 | 2 | 712.9 | 3.6 | 99.0 | 5.3 |
| 0 2 21 | 1.4624 | 63.57 | 4 | 711.3 | 7.2 | 98.1 | 10.4 |
| 2 0 21 | 1.4618 | 63.60 | 2 | 707.8 | 3.6 | 97.2 | 5.1 |
| 2 0 −22 | 1.4340 | 64.98 | 2 | 634.8 | 2.7 | 98.1 | 5.0 |
| 0 2 22 | 1.4332 | 65.02 | 4 | 656.3 | 5.9 | 101.0 | 10.6 |
| 2 0 22 | 1.4326 | 65.05 | 2 | 671.5 | 3.1 | 103.0 | 5.5 |
| 2 0 −23 | 1.4053 | 66.48 | 2 | 393.0 | 1.0 | 66.4 | 2.2 |
| 0 2 23 | 1.4045 | 66.52 | 4 | 432.5 | 2.4 | 73.0 | 5.4 |
| 2 0 23 | 1.4039 | 66.55 | 2 | 462.7 | 1.4 | 78.0 | 3.1 |
| 1 1 −29 | 1.3994 | 66.80 | 4 | 243.4 | 0.8 | 34.9 | 1.2 |
| 1 1 −30 | 1.3646 | 68.73 | 4 | 522.7 | 3.3 | 71.6 | 4.9 |
| 1 1 30 | 1.3637 | 68.79 | 4 | 495.7 | 3.0 | 67.9 | 4.4 |
| 2 2 0 | 1.3596 | 69.02 | 4 | 1617.5 | 31.4 | 311.9 | 93.3 |
| 2 0 −25 | 1.3494 | 69.62 | 2 | 950.8 | 5.3 | 203.4 | 19.6 |
| 0 2 25 | 1.3486 | 69.66 | 4 | 957.2 | 10.8 | 206.8 | 40.5 |
| 2 0 25 | 1.3480 | 69.70 | 2 | 957.9 | 5.4 | 208.5 | 20.6 |

## Limits

Texture, absorption, anomalous scattering and diffuse scattering are left out. No thermal factors or expansion could be calculated for F2-3, since too many of its interpolated phonons in the learned potential are imaginary. Neutrons are strongly absorbed by natural Rh, and that absorption is left out.
